# The vibrations of Ba5MgZnFeAgBr18

The nominal charges in Ba5MgZnFeAgBr18 are Ba +2, Mg +2, Zn +2, Fe +2, Ag +2 and Br -1. These are the harmonic vibrations of its low states, in a learned interatomic potential.

## S1, at 0.0 meV/atom

Harmonic phonons, in a supercell of 27 atoms: the mean frequency is 3.08 THz and the highest 8.85 THz.
This small supercell only interpolates most wave vectors, so imaginary modes in it are weak evidence of instability. They came out at q = (0.5, 0.5, 0.5), 0.70i THz; q = (0, 0.5, 0.5), 0.58i THz; q = (0.5, 0.5, 0), 0.56i THz.
On the mesh, 0.6% of the modes came out below 0.3i THz. Imaginary modes count as real in what follows.
The zero-point energy is 19.2 meV/atom. The vibrational free energy is -69.1 meV/atom at 300 K and -465.7 at 900 K, with entropies of 5.75 and 9.01 k per atom.

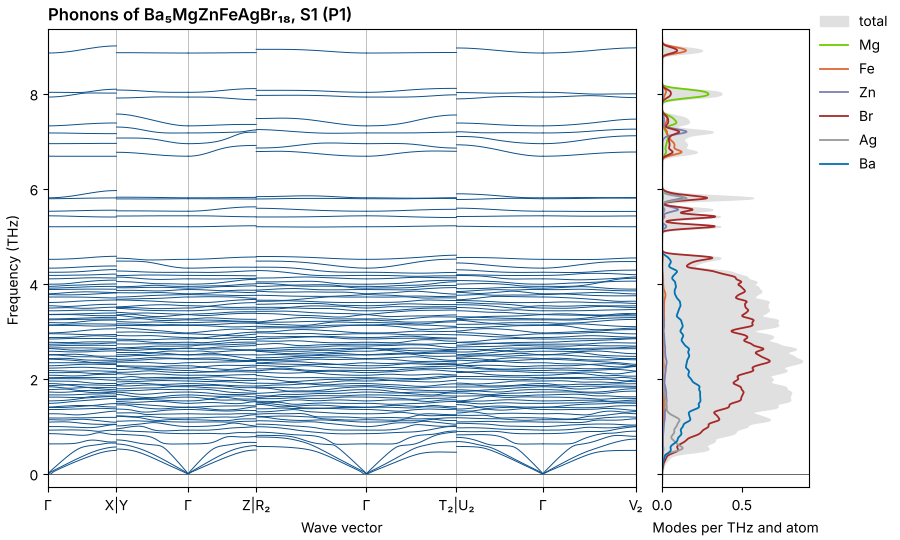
The phonon dispersion of S1, the lowest state, and its density of states by element, from finite displacements in a supercell of 216 atoms in the learned potential, with no splitting of longitudinal and transverse optical modes at Γ. No branch is imaginary. The search's smaller supercell had given 0.70i THz at q = (0.5, 0.5, 0.5), which this one doesn't bear out. The top tenth of the frequency range, which ends near 9.0 THz, is 55% Fe and 35% Br by kinetic energy, and the lowest 15% of the modes are 52% Br, 26% Ba and 17% Ag.

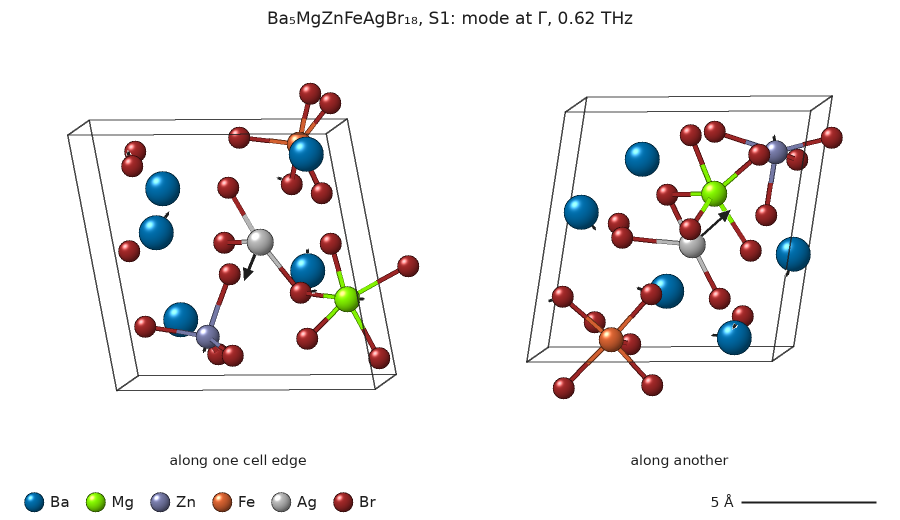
The lowest optical mode at Γ, in S1: 0.62 THz (21 cm⁻¹). By kinetic energy it is 74% Ag, 13% Br and 11% Ba. The arrows give the atoms' displacements, much enlarged and seen along two edges of the cell. Those under 15% of the largest are left out.

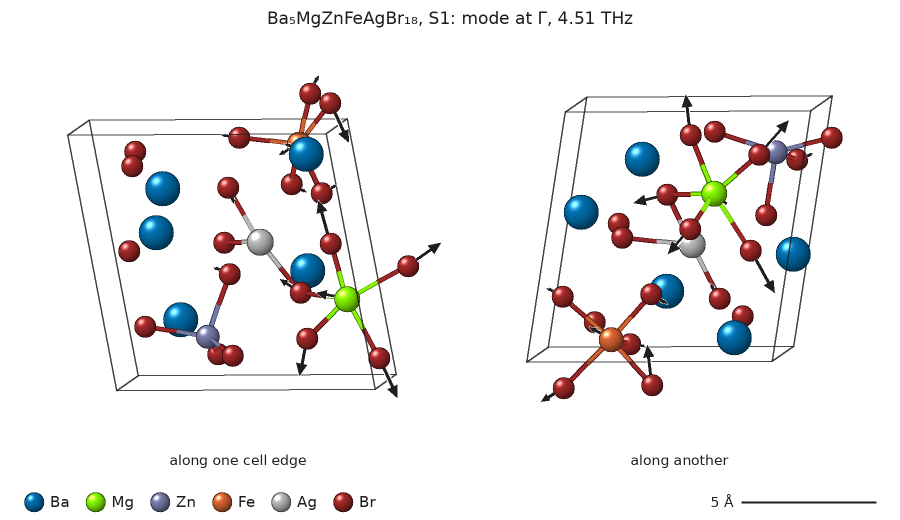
The mode at Γ in which Br carries most of the motion, in S1: 4.51 THz (150 cm⁻¹). By kinetic energy it is 93% Br. The arrows give the atoms' displacements, much enlarged and seen along two edges of the cell. Those under 15% of the largest are left out.

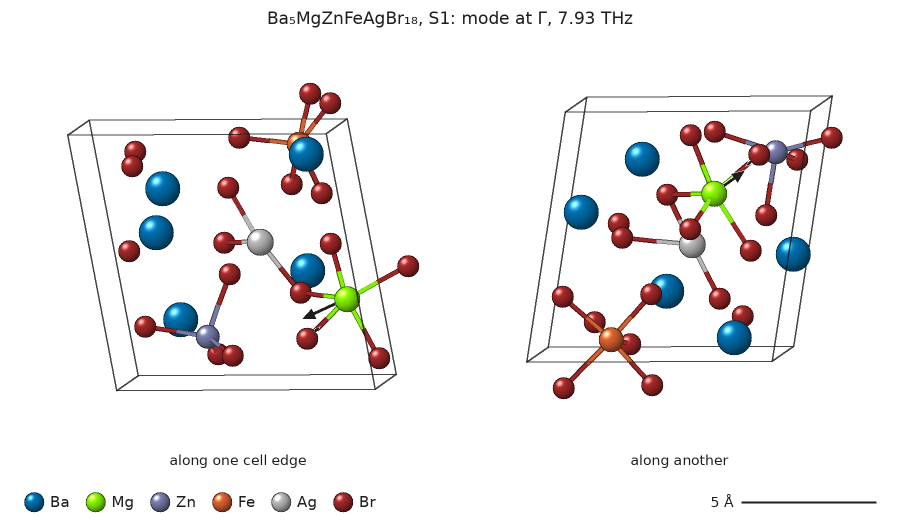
The mode at Γ in which Mg carries most of the motion, in S1: 7.93 THz (264 cm⁻¹). By kinetic energy it is 82% Mg and 15% Br. The arrows give the atoms' displacements, much enlarged and seen along two edges of the cell. Those under 15% of the largest are left out.

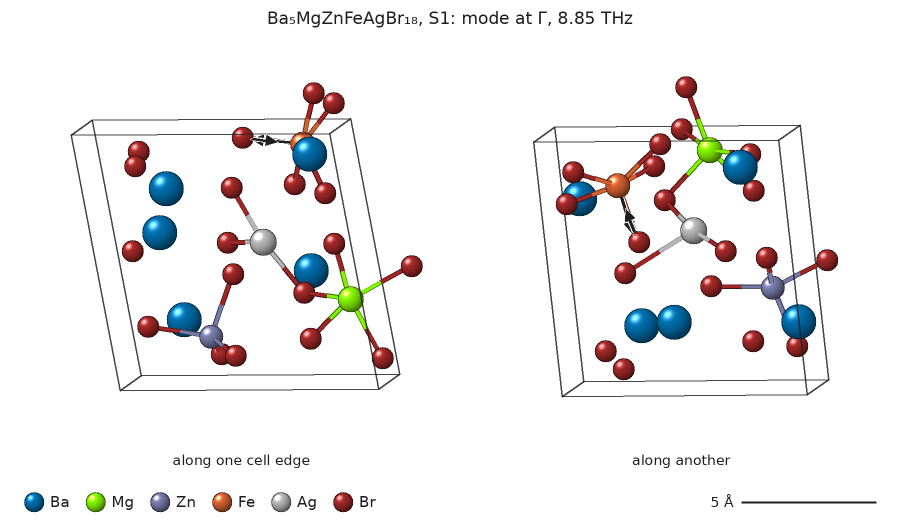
The highest mode at Γ, in S1: 8.85 THz (295 cm⁻¹). By kinetic energy it is 61% Fe and 38% Br. The arrows give the atoms' displacements, much enlarged and seen along two edges of the cell. Those under 15% of the largest are left out.

## S11, at +2.7 meV/atom

Harmonic phonons, in a supercell of 54 atoms: the mean frequency is 3.11 THz and the highest 8.96 THz.
At the few wave vectors tested for instability, no mode lies below 0.3i THz.
The zero-point energy is 19.3 meV/atom. The vibrational free energy is -66.6 meV/atom at 300 K and -458.2 at 900 K, with entropies of 5.66 and 8.92 k per atom.

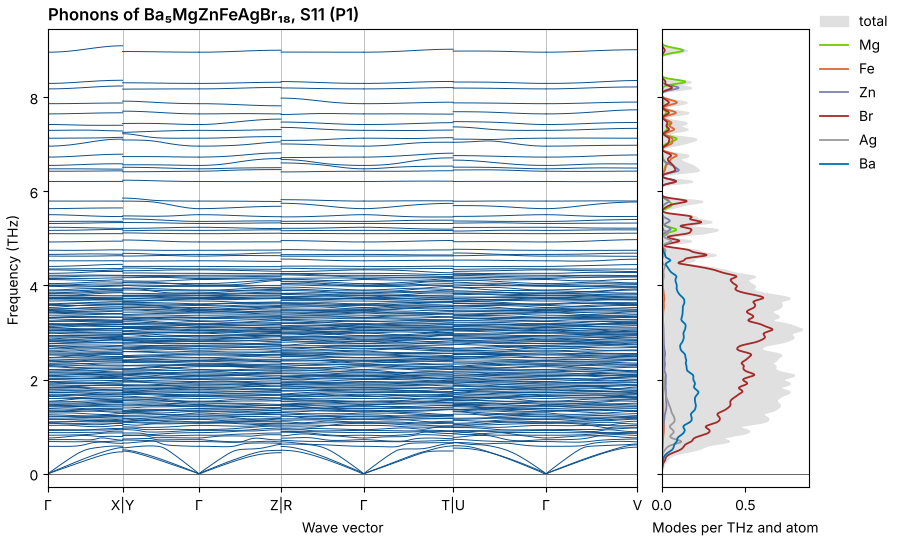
The phonon dispersion of S11, at +2.7 meV/atom, and its density of states by element, from finite displacements in a supercell of 432 atoms in the learned potential, with no splitting of longitudinal and transverse optical modes at Γ. No branch is imaginary. The top tenth of the frequency range, which ends near 9.1 THz, is 64% Mg, 18% Br and 16% Zn by kinetic energy, and the lowest 15% of the modes are 54% Br and 28% Ba.

## S14, at +3.0 meV/atom

Harmonic phonons, in a supercell of 27 atoms: the mean frequency is 3.07 THz and the highest 7.97 THz.
This small supercell only interpolates most wave vectors, so imaginary modes in it are weak evidence of instability. They came out at q = (0.5, 0.5, 0.5), 0.82i THz; q = (0.5, 0, 0.5), 0.74i THz; q = (0, 0.5, 0.5), 0.69i THz; q = (0, 0, 0.5), 0.53i THz.
On the mesh, 1.0% of the modes came out below 0.3i THz. Imaginary modes count as real in what follows.
The zero-point energy is 19.1 meV/atom. The vibrational free energy is -67.5 meV/atom at 300 K and -460.9 at 900 K, with entropies of 5.69 and 8.95 k per atom.

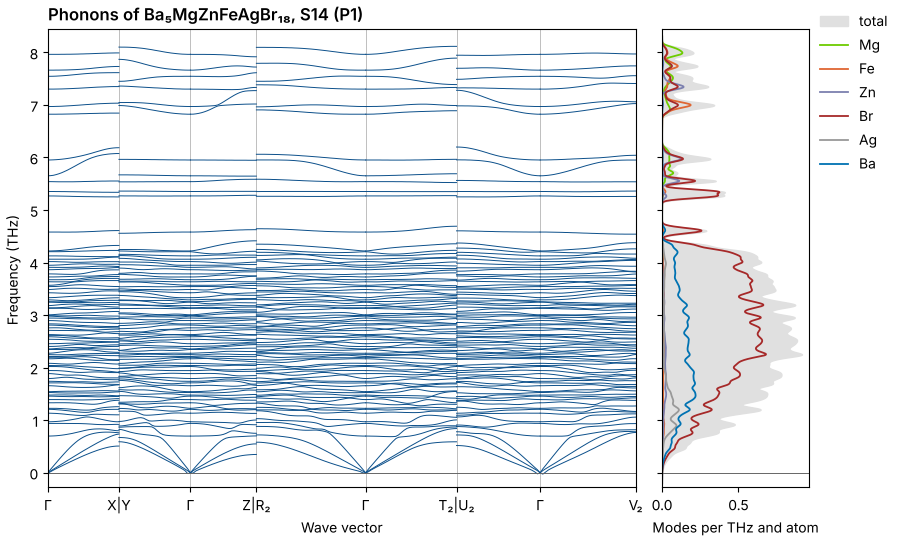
The phonon dispersion of S14, at +3.0 meV/atom, and its density of states by element, from finite displacements in a supercell of 216 atoms in the learned potential, with no splitting of longitudinal and transverse optical modes at Γ. No branch is imaginary by more than 0.1i THz. The search's smaller supercell had given 0.82i THz at q = (0.5, 0.5, 0.5), which this one doesn't bear out. The top tenth of the frequency range, which ends near 8.1 THz, is 35% Mg, 26% Br and 25% Fe by kinetic energy, and the lowest 15% of the modes are 52% Br and 29% Ba.
